# The melt: density, structure, diffusion, conductivity and viscosity: TlAgAs3AuO9, polymorph S32

The nominal charges in TlAgAs3AuO9 are Tl +1, Ag +1, As +5, Au +1 and O -2.

Classical molecular dynamics of the melt in a learned interatomic potential, with diffusion from mean squared displacements and viscosity from the Green–Kubo relation. A melt has no memory of a polymorph, so this holds for the composition. The box holds 240 atoms for 82 ps, so the melt cannot part into two liquids or lose a gas as a real one might, and diffusion in so small a box is somewhat too slow. The nuclei are classical, and the potential has no explicit electrons.

A box of 240 atoms was melted at 1920 K and drawn out into a cube. Copies were run at 1.05, 1.2 and 1.35 times 1260 K, from which a slab of polymorph S32 showed signs of melting beside its melt in the runs on the crystal. The melting point may lie well below that. Each settled for 12 ps and was measured for 20 ps at zero pressure, and then ran for 50 ps at its mean volume with a weak thermostat. The time step was 2 fs.

A run is left out if it swelled to over 2.5 times the volume of the crystal at rest, as when something boils off, or if its volume drifted steadily by over 6% from the first three tenths of the measured stretch to the last three. So is any run hotter than one that swelled.

| T (K) | Volume over the crystal's | Drift (%) | Kept |
| --- | --- | --- | --- |
| 1320 | 1.50 ± 0.01 | -0.5 | yes |
| 1510 | 1.57 ± 0.02 | 2.3 | yes |
| 1700 | 1.57 ± 0.02 | -1.1 | yes |

## Density and heat capacity

The enthalpy is measured from the crystal at rest, whose volume is 12.73 Å³ per atom. Errors are from five blocks, and are doubled, since a melt's blocks are correlated. The density is 1.66054 × 58.531/V, where 58.531 is the mean atomic mass.

| T set (K) | T found (K) | Enthalpy (meV/atom) | V (Å³/atom) | Density (g/cm³) |
| --- | --- | --- | --- | --- |
| 1320 | 1328 | 490.6 ± 10.5 | 19.05 ± 0.16 | 5.103 ± 0.043 |
| 1510 | 1539 | 564.3 ± 5.4 | 19.93 ± 0.25 | 4.877 ± 0.060 |
| 1700 | 1665 | 599.1 ± 15.8 | 19.95 ± 0.28 | 4.871 ± 0.068 |

A melt that is still settling, or boiling, shows a drift. These are successive tenths of each measured stretch, as the enthalpy and V.

| Tenth | 1320 K | 1510 K | 1700 K |
| --- | --- | --- | --- |
| 1 | 503.6, 18.91 | 561.9, 19.51 | 627.8, 20.41 |
| 2 | 503.8, 19.17 | 566.2, 19.67 | 609.4, 20.09 |
| 3 | 511.5, 19.38 | 585.2, 19.80 | 614.7, 19.94 |
| 4 | 484.8, 19.23 | 557.7, 19.76 | 616.2, 19.36 |
| 5 | 485.3, 18.91 | 575.0, 19.77 | 589.1, 19.51 |
| 6 | 503.2, 18.77 | 558.7, 20.18 | 603.5, 20.23 |
| 7 | 485.1, 18.93 | 553.3, 20.27 | 585.1, 20.19 |
| 8 | 466.6, 18.92 | 556.3, 20.39 | 590.0, 20.42 |
| 9 | 481.4, 19.24 | 571.1, 20.18 | 567.0, 19.80 |
| 10 | 480.7, 19.02 | 558.0, 19.77 | 588.6, 19.55 |

A straight line's slope is Σ (T − T̄) y / Σ (T − T̄)², with the temperatures found, and its error is from the points' errors or their scatter, whichever is larger. With y = ln V the expansion is 8.45/57989 = 146 ± 55 × 10⁻⁶/K, and with y the enthalpy the heat capacity is 18837/57989 = 0.3248 meV/K per atom, or 3.77 ± 0.62 k.

## Structure

g(r) is the density of one element's atoms at a distance r from another's, over their mean density. It was gathered in steps of 0.05 Å, and is printed in steps of 0.1 Å from the first that isn't empty.

At 1320 K:

| r (Å) | O–O | O–As | O–Ag | O–Au | O–Tl | As–As | As–Ag | As–Au | As–Tl | Ag–Ag | Ag–Au | Ag–Tl | Au–Au | Au–Tl | Tl–Tl |
| --- | --- | --- | --- | --- | --- | --- | --- | --- | --- | --- | --- | --- | --- | --- | --- |
| 1.45 | 0 | 0.02 | 0 | 0 | 0 | 0 | 0 | 0 | 0 | 0 | 0 | 0 | 0 | 0 | 0 |
| 1.55 | 0 | 3.01 | 0 | 0 | 0 | 0 | 0 | 0 | 0 | 0 | 0 | 0 | 0 | 0 | 0 |
| 1.65 | 0 | 13.64 | 0 | 0 | 0 | 0 | 0 | 0 | 0 | 0 | 0 | 0 | 0 | 0 | 0 |
| 1.75 | 0 | 10.97 | 0 | 0.03 | 0 | 0 | 0 | 0 | 0 | 0 | 0 | 0 | 0 | 0 | 0 |
| 1.85 | 0 | 4.40 | 0.01 | 0.83 | 0.01 | 0 | 0 | 0 | 0 | 0 | 0 | 0 | 0 | 0 | 0 |
| 1.95 | 0 | 1.18 | 0.24 | 3.76 | 0.19 | 0 | 0 | 0 | 0 | 0 | 0 | 0 | 0 | 0 | 0 |
| 2.05 | 0 | 0.27 | 1.00 | 4.57 | 0.54 | 0 | 0 | 0 | 0 | 0 | 0 | 0 | 0 | 0 | 0 |
| 2.15 | 0.01 | 0.08 | 1.94 | 2.42 | 0.84 | 0 | 0 | 0.10 | 0 | 0 | 0 | 0 | 0 | 0 | 0 |
| 2.25 | 0.05 | 0.04 | 2.27 | 0.93 | 1.15 | 0 | 0 | 0.24 | 0 | 0 | 0 | 0 | 0 | 0 | 0 |
| 2.35 | 0.22 | 0.03 | 2.38 | 0.39 | 1.26 | 0 | 0 | 0.25 | 0 | 0.04 | 0 | 0 | 0 | 0 | 0 |
| 2.45 | 0.70 | 0.04 | 2.07 | 0.23 | 1.28 | 0 | 0.01 | 0.23 | 0 | 0.04 | 0.23 | 0 | 0.19 | 0 | 0 |
| 2.55 | 1.56 | 0.05 | 1.55 | 0.25 | 1.32 | 0.02 | 0.03 | 0.12 | 0 | 0.28 | 0.65 | 0.07 | 0.42 | 0.09 | 0 |
| 2.65 | 2.69 | 0.08 | 1.27 | 0.34 | 1.43 | 0.09 | 0.11 | 0.18 | 0 | 0.49 | 1.12 | 0.20 | 0.97 | 0.37 | 0 |
| 2.75 | 3.31 | 0.11 | 1.14 | 0.42 | 1.39 | 0.18 | 0.22 | 0.48 | 0.02 | 0.66 | 2.15 | 0.42 | 0.91 | 0.48 | 0 |
| 2.85 | 3.03 | 0.18 | 0.99 | 0.48 | 1.28 | 0.52 | 0.52 | 0.83 | 0.05 | 0.86 | 2.35 | 0.37 | 1.09 | 0.71 | 0.03 |
| 2.95 | 2.21 | 0.22 | 0.85 | 0.73 | 1.20 | 1.45 | 0.68 | 1.49 | 0.10 | 1.01 | 1.81 | 0.51 | 0.78 | 0.80 | 0.08 |
| 3.05 | 1.36 | 0.35 | 0.86 | 0.75 | 1.08 | 2.60 | 1.27 | 2.31 | 0.31 | 1.07 | 1.85 | 0.67 | 0.81 | 1.03 | 0.10 |
| 3.15 | 0.86 | 0.46 | 0.84 | 0.91 | 1.09 | 3.15 | 1.77 | 2.97 | 0.54 | 0.73 | 1.64 | 0.95 | 1.19 | 0.92 | 0.23 |
| 3.25 | 0.74 | 0.55 | 0.81 | 1.00 | 1.04 | 2.78 | 2.24 | 2.86 | 0.97 | 1.27 | 1.31 | 0.88 | 0.86 | 1.21 | 0.30 |
| 3.35 | 0.65 | 0.66 | 0.87 | 1.04 | 0.98 | 1.83 | 2.39 | 2.32 | 1.37 | 1.05 | 1.47 | 0.74 | 0.81 | 1.12 | 0.37 |
| 3.45 | 0.68 | 0.81 | 0.87 | 1.11 | 0.99 | 0.89 | 2.53 | 1.73 | 1.88 | 1.41 | 1.17 | 0.90 | 0.71 | 0.93 | 0.55 |
| 3.55 | 0.66 | 0.91 | 0.86 | 1.13 | 0.92 | 0.39 | 2.42 | 1.32 | 2.08 | 1.45 | 1.27 | 0.90 | 0.76 | 1.11 | 0.74 |
| 3.65 | 0.67 | 0.95 | 0.91 | 1.13 | 0.90 | 0.24 | 2.35 | 0.87 | 2.19 | 1.49 | 1.28 | 1.17 | 0.92 | 1.01 | 0.78 |
| 3.75 | 0.66 | 1.01 | 0.93 | 1.17 | 0.89 | 0.20 | 1.80 | 0.73 | 2.07 | 1.24 | 1.16 | 1.28 | 0.71 | 1.12 | 0.71 |
| 3.85 | 0.70 | 1.03 | 0.95 | 1.12 | 0.86 | 0.25 | 1.64 | 0.85 | 2.13 | 1.12 | 1.05 | 1.11 | 0.71 | 1.13 | 0.98 |
| 3.95 | 0.75 | 1.06 | 1.00 | 1.11 | 0.95 | 0.34 | 1.43 | 0.73 | 1.99 | 0.90 | 1.23 | 1.03 | 0.73 | 1.27 | 1.05 |
| 4.05 | 0.78 | 1.15 | 0.98 | 1.12 | 0.92 | 0.37 | 1.19 | 0.85 | 1.81 | 1.26 | 1.02 | 1.25 | 0.85 | 1.17 | 1.07 |
| 4.15 | 0.78 | 1.26 | 1.01 | 1.09 | 0.96 | 0.40 | 1.15 | 0.96 | 1.73 | 1.06 | 0.90 | 1.16 | 0.59 | 1.07 | 1.31 |
| 4.25 | 0.75 | 1.32 | 1.08 | 1.14 | 1.03 | 0.53 | 1.08 | 0.88 | 1.45 | 0.99 | 1.01 | 1.19 | 0.87 | 1.05 | 1.37 |
| 4.35 | 0.80 | 1.33 | 1.09 | 1.22 | 1.07 | 0.59 | 0.96 | 0.90 | 1.34 | 1.05 | 0.92 | 1.11 | 0.94 | 1.08 | 1.07 |
| 4.45 | 0.83 | 1.22 | 1.19 | 1.26 | 1.08 | 0.69 | 0.87 | 1.00 | 1.28 | 0.90 | 0.97 | 1.06 | 0.97 | 0.97 | 1.00 |
| 4.55 | 0.89 | 1.06 | 1.17 | 1.26 | 1.15 | 0.73 | 0.83 | 0.90 | 1.23 | 0.85 | 0.75 | 1.18 | 0.85 | 1.12 | 1.15 |
| 4.65 | 0.93 | 0.93 | 1.29 | 1.23 | 1.17 | 0.78 | 0.84 | 1.01 | 1.09 | 0.79 | 0.75 | 0.93 | 0.90 | 1.00 | 1.14 |
| 4.75 | 1.00 | 0.85 | 1.26 | 1.08 | 1.18 | 0.88 | 0.82 | 1.07 | 1.05 | 0.73 | 0.84 | 1.00 | 1.03 | 0.82 | 0.99 |
| 4.85 | 1.05 | 0.85 | 1.27 | 0.96 | 1.21 | 0.89 | 0.78 | 0.98 | 1.00 | 0.73 | 0.87 | 0.92 | 0.99 | 0.90 | 1.25 |
| 4.95 | 1.09 | 0.86 | 1.20 | 0.87 | 1.22 | 0.97 | 0.99 | 1.01 | 0.91 | 0.82 | 0.93 | 0.91 | 0.96 | 0.93 | 1.08 |
| 5.05 | 1.14 | 0.85 | 1.17 | 0.87 | 1.20 | 0.99 | 0.78 | 1.01 | 0.97 | 0.74 | 0.91 | 1.09 | 1.22 | 0.82 | 1.09 |
| 5.15 | 1.15 | 0.88 | 1.07 | 0.87 | 1.21 | 1.04 | 0.94 | 1.00 | 0.90 | 0.76 | 1.05 | 0.92 | 1.04 | 0.92 | 0.92 |
| 5.25 | 1.17 | 0.89 | 1.05 | 0.85 | 1.17 | 1.01 | 0.92 | 1.08 | 0.91 | 0.70 | 0.96 | 0.92 | 1.00 | 0.96 | 0.94 |
| 5.35 | 1.11 | 0.91 | 0.99 | 0.91 | 1.11 | 1.03 | 0.93 | 1.06 | 0.87 | 0.95 | 0.89 | 0.90 | 1.06 | 0.82 | 0.87 |
| 5.45 | 1.08 | 0.91 | 0.95 | 0.94 | 1.10 | 1.06 | 0.91 | 1.02 | 0.94 | 0.79 | 0.95 | 0.87 | 0.93 | 0.86 | 0.93 |
| 5.55 | 1.03 | 0.90 | 0.90 | 0.97 | 1.03 | 1.10 | 1.03 | 1.02 | 0.91 | 0.88 | 1.09 | 1.04 | 1.02 | 0.95 | 0.93 |
| 5.65 | 1.00 | 0.92 | 0.96 | 0.94 | 1.00 | 1.06 | 0.97 | 1.00 | 0.90 | 0.78 | 1.05 | 0.99 | 0.88 | 0.95 | 0.79 |
| 5.75 | 0.99 | 0.95 | 0.90 | 0.95 | 0.98 | 1.16 | 1.04 | 1.07 | 0.93 | 0.99 | 1.09 | 0.99 | 0.94 | 0.99 | 0.92 |
| 5.85 | 0.98 | 0.95 | 0.94 | 0.98 | 0.92 | 1.14 | 0.99 | 0.99 | 0.94 | 0.95 | 1.08 | 1.00 | 0.80 | 0.89 | 0.73 |
| 5.95 | 0.98 | 0.99 | 0.90 | 0.96 | 0.93 | 1.12 | 1.04 | 0.96 | 0.90 | 1.01 | 1.04 | 1.00 | 1.05 | 0.97 | 0.73 |

At 1510 K:

| r (Å) | O–O | O–As | O–Ag | O–Au | O–Tl | As–As | As–Ag | As–Au | As–Tl | Ag–Ag | Ag–Au | Ag–Tl | Au–Au | Au–Tl | Tl–Tl |
| --- | --- | --- | --- | --- | --- | --- | --- | --- | --- | --- | --- | --- | --- | --- | --- |
| 1.45 | 0 | 0.05 | 0 | 0 | 0 | 0 | 0 | 0 | 0 | 0 | 0 | 0 | 0 | 0 | 0 |
| 1.55 | 0 | 3.61 | 0 | 0 | 0 | 0 | 0 | 0 | 0 | 0 | 0 | 0 | 0 | 0 | 0 |
| 1.65 | 0 | 13.51 | 0 | 0 | 0 | 0 | 0 | 0 | 0 | 0 | 0 | 0 | 0 | 0 | 0 |
| 1.75 | 0 | 11.50 | 0 | 0.02 | 0 | 0 | 0 | 0 | 0 | 0 | 0 | 0 | 0 | 0 | 0 |
| 1.85 | 0 | 4.68 | 0.02 | 0.84 | 0.02 | 0 | 0 | 0 | 0 | 0 | 0 | 0 | 0 | 0 | 0 |
| 1.95 | 0 | 1.40 | 0.33 | 3.51 | 0.18 | 0 | 0 | 0 | 0 | 0 | 0 | 0 | 0 | 0 | 0 |
| 2.05 | 0 | 0.34 | 1.10 | 4.02 | 0.51 | 0 | 0 | 0 | 0 | 0 | 0 | 0 | 0 | 0 | 0 |
| 2.15 | 0.02 | 0.11 | 1.88 | 2.54 | 0.82 | 0 | 0 | 0 | 0 | 0 | 0 | 0 | 0 | 0 | 0 |
| 2.25 | 0.07 | 0.06 | 2.49 | 1.18 | 0.93 | 0 | 0 | 0.02 | 0 | 0 | 0 | 0 | 0 | 0 | 0 |
| 2.35 | 0.29 | 0.05 | 2.20 | 0.49 | 1.17 | 0 | 0 | 0.07 | 0 | 0.04 | 0 | 0 | 0.09 | 0.02 | 0 |
| 2.45 | 0.83 | 0.05 | 2.02 | 0.35 | 1.28 | 0.01 | 0 | 0.05 | 0 | 0 | 0.20 | 0.02 | 0.63 | 0.02 | 0 |
| 2.55 | 1.67 | 0.06 | 1.54 | 0.33 | 1.31 | 0.05 | 0.05 | 0.07 | 0 | 0.18 | 0.51 | 0.11 | 1.17 | 0.27 | 0 |
| 2.65 | 2.65 | 0.06 | 1.38 | 0.39 | 1.32 | 0.17 | 0.11 | 0.17 | 0.01 | 0.57 | 1.13 | 0.24 | 1.83 | 0.44 | 0 |
| 2.75 | 3.27 | 0.10 | 1.13 | 0.44 | 1.38 | 0.27 | 0.32 | 0.55 | 0.02 | 0.35 | 1.62 | 0.43 | 1.86 | 0.77 | 0 |
| 2.85 | 2.98 | 0.15 | 1.01 | 0.59 | 1.22 | 0.60 | 0.49 | 0.79 | 0.09 | 0.73 | 1.79 | 0.51 | 1.60 | 0.92 | 0.12 |
| 2.95 | 2.21 | 0.19 | 0.94 | 0.66 | 1.23 | 1.30 | 0.89 | 1.46 | 0.20 | 0.87 | 1.98 | 0.58 | 1.34 | 1.04 | 0.05 |
| 3.05 | 1.43 | 0.30 | 0.85 | 0.78 | 1.13 | 2.36 | 1.52 | 2.34 | 0.33 | 1.17 | 1.60 | 0.64 | 1.41 | 1.18 | 0.08 |
| 3.15 | 0.91 | 0.42 | 0.86 | 0.84 | 1.07 | 3.31 | 1.73 | 2.64 | 0.57 | 0.84 | 1.40 | 0.77 | 1.34 | 1.09 | 0.24 |
| 3.25 | 0.75 | 0.54 | 0.85 | 0.92 | 1.02 | 3.00 | 2.05 | 2.69 | 0.88 | 1.13 | 1.18 | 0.86 | 1.29 | 1.27 | 0.25 |
| 3.35 | 0.67 | 0.67 | 0.84 | 0.95 | 0.99 | 2.05 | 2.36 | 2.38 | 1.34 | 0.95 | 1.09 | 0.84 | 1.02 | 1.24 | 0.38 |
| 3.45 | 0.68 | 0.80 | 0.85 | 1.02 | 0.96 | 1.10 | 2.37 | 1.80 | 1.56 | 0.76 | 1.16 | 0.98 | 1.06 | 1.00 | 0.32 |
| 3.55 | 0.65 | 0.88 | 0.86 | 1.13 | 0.91 | 0.49 | 2.41 | 1.40 | 1.68 | 1.08 | 1.22 | 1.01 | 0.96 | 1.48 | 0.43 |
| 3.65 | 0.68 | 0.98 | 0.94 | 1.04 | 0.96 | 0.28 | 2.24 | 0.97 | 2.02 | 1.13 | 1.23 | 1.03 | 0.86 | 1.30 | 0.59 |
| 3.75 | 0.66 | 1.06 | 0.93 | 1.04 | 0.91 | 0.18 | 2.01 | 0.82 | 2.04 | 1.03 | 1.22 | 1.08 | 0.83 | 1.19 | 0.59 |
| 3.85 | 0.72 | 1.11 | 0.99 | 1.13 | 0.95 | 0.21 | 1.70 | 0.80 | 1.99 | 0.79 | 1.22 | 1.19 | 0.88 | 1.27 | 0.74 |
| 3.95 | 0.74 | 1.14 | 0.95 | 1.09 | 0.96 | 0.29 | 1.45 | 0.71 | 1.97 | 1.15 | 0.92 | 1.11 | 0.87 | 1.26 | 0.91 |
| 4.05 | 0.78 | 1.18 | 0.98 | 1.11 | 0.94 | 0.35 | 1.30 | 0.75 | 1.87 | 1.20 | 1.07 | 1.12 | 0.57 | 1.33 | 1.04 |
| 4.15 | 0.78 | 1.29 | 1.07 | 1.15 | 0.96 | 0.33 | 1.13 | 0.85 | 1.76 | 1.08 | 0.83 | 1.15 | 0.64 | 1.32 | 1.12 |
| 4.25 | 0.77 | 1.36 | 1.06 | 1.15 | 0.97 | 0.48 | 1.09 | 0.82 | 1.62 | 0.81 | 1.10 | 1.27 | 0.74 | 1.08 | 0.92 |
| 4.35 | 0.80 | 1.31 | 1.11 | 1.25 | 1.05 | 0.57 | 1.02 | 0.91 | 1.40 | 1.14 | 0.88 | 1.10 | 0.96 | 1.01 | 0.96 |
| 4.45 | 0.83 | 1.21 | 1.15 | 1.25 | 1.10 | 0.65 | 0.94 | 0.85 | 1.32 | 1.19 | 0.96 | 1.02 | 0.80 | 1.08 | 1.04 |
| 4.55 | 0.90 | 1.03 | 1.27 | 1.33 | 1.11 | 0.75 | 0.81 | 0.92 | 1.31 | 0.84 | 0.88 | 1.06 | 0.83 | 1.09 | 0.90 |
| 4.65 | 0.94 | 0.90 | 1.22 | 1.23 | 1.13 | 0.79 | 0.91 | 0.98 | 1.12 | 0.81 | 0.93 | 0.87 | 0.87 | 1.07 | 1.01 |
| 4.75 | 1.00 | 0.87 | 1.27 | 1.12 | 1.14 | 0.86 | 0.80 | 1.04 | 1.08 | 0.67 | 0.70 | 0.92 | 0.83 | 0.89 | 0.85 |
| 4.85 | 1.04 | 0.83 | 1.34 | 0.98 | 1.23 | 0.91 | 0.86 | 0.94 | 1.12 | 0.71 | 0.92 | 0.98 | 0.99 | 1.03 | 1.04 |
| 4.95 | 1.12 | 0.82 | 1.25 | 0.93 | 1.22 | 0.97 | 0.95 | 1.04 | 0.99 | 0.61 | 0.81 | 0.87 | 0.93 | 0.88 | 1.09 |
| 5.05 | 1.13 | 0.85 | 1.19 | 0.92 | 1.21 | 1.02 | 0.89 | 1.03 | 0.94 | 0.76 | 0.92 | 0.90 | 1.10 | 0.93 | 0.93 |
| 5.15 | 1.15 | 0.86 | 1.09 | 0.89 | 1.17 | 0.99 | 0.87 | 1.02 | 0.96 | 0.72 | 1.00 | 0.89 | 0.87 | 0.97 | 0.85 |
| 5.25 | 1.15 | 0.85 | 1.04 | 0.88 | 1.16 | 1.02 | 0.89 | 0.98 | 0.96 | 0.88 | 0.91 | 0.87 | 1.05 | 0.90 | 0.83 |
| 5.35 | 1.11 | 0.88 | 1.00 | 0.87 | 1.14 | 1.13 | 0.96 | 1.03 | 0.92 | 1.00 | 0.91 | 0.81 | 1.01 | 0.92 | 0.92 |
| 5.45 | 1.06 | 0.88 | 0.99 | 0.90 | 1.12 | 1.09 | 0.92 | 1.03 | 0.96 | 0.74 | 0.88 | 0.88 | 1.12 | 0.89 | 0.85 |
| 5.55 | 1.02 | 0.88 | 0.95 | 0.93 | 1.09 | 1.09 | 1.02 | 1.05 | 0.98 | 0.72 | 1.05 | 0.78 | 1.05 | 0.86 | 0.94 |
| 5.65 | 0.99 | 0.92 | 0.94 | 0.96 | 1.05 | 1.15 | 1.00 | 1.01 | 0.97 | 0.75 | 0.94 | 0.89 | 1.21 | 0.94 | 0.79 |
| 5.75 | 0.97 | 0.95 | 0.94 | 0.95 | 1.00 | 1.07 | 1.03 | 1.04 | 0.96 | 0.86 | 1.05 | 0.95 | 0.96 | 0.93 | 0.83 |
| 5.85 | 0.96 | 0.95 | 0.92 | 0.93 | 1.02 | 1.10 | 1.05 | 0.99 | 0.92 | 1.00 | 1.00 | 0.87 | 1.08 | 1.06 | 0.86 |
| 5.95 | 0.94 | 0.99 | 0.90 | 0.97 | 0.99 | 1.07 | 1.08 | 1.01 | 1.00 | 0.95 | 1.00 | 0.93 | 0.91 | 0.99 | 1.00 |

At 1700 K:

| r (Å) | O–O | O–As | O–Ag | O–Au | O–Tl | As–As | As–Ag | As–Au | As–Tl | Ag–Ag | Ag–Au | Ag–Tl | Au–Au | Au–Tl | Tl–Tl |
| --- | --- | --- | --- | --- | --- | --- | --- | --- | --- | --- | --- | --- | --- | --- | --- |
| 1.45 | 0 | 0.05 | 0 | 0 | 0 | 0 | 0 | 0 | 0 | 0 | 0 | 0 | 0 | 0 | 0 |
| 1.55 | 0 | 3.82 | 0 | 0 | 0 | 0 | 0 | 0 | 0 | 0 | 0 | 0 | 0 | 0 | 0 |
| 1.65 | 0 | 12.93 | 0 | 0 | 0 | 0 | 0 | 0 | 0 | 0 | 0 | 0 | 0 | 0 | 0 |
| 1.75 | 0 | 11.01 | 0 | 0.04 | 0 | 0 | 0 | 0 | 0 | 0 | 0 | 0 | 0 | 0 | 0 |
| 1.85 | 0 | 4.94 | 0.03 | 0.84 | 0.03 | 0 | 0 | 0 | 0 | 0 | 0 | 0 | 0 | 0 | 0 |
| 1.95 | 0 | 1.59 | 0.38 | 3.17 | 0.11 | 0 | 0 | 0 | 0 | 0 | 0 | 0 | 0 | 0 | 0 |
| 2.05 | 0 | 0.48 | 1.10 | 3.99 | 0.32 | 0 | 0 | 0 | 0 | 0 | 0 | 0 | 0 | 0 | 0 |
| 2.15 | 0.01 | 0.17 | 1.92 | 2.61 | 0.57 | 0 | 0 | 0 | 0 | 0 | 0 | 0 | 0 | 0 | 0 |
| 2.25 | 0.11 | 0.08 | 2.26 | 1.39 | 0.76 | 0 | 0 | 0 | 0 | 0 | 0 | 0.02 | 0 | 0 | 0 |
| 2.35 | 0.34 | 0.06 | 2.20 | 0.83 | 1.04 | 0 | 0.01 | 0 | 0 | 0 | 0.06 | 0.02 | 0.17 | 0.04 | 0 |
| 2.45 | 0.86 | 0.06 | 1.91 | 0.46 | 1.38 | 0 | 0.02 | 0.03 | 0 | 0.12 | 0.20 | 0.02 | 0.75 | 0.08 | 0 |
| 2.55 | 1.71 | 0.07 | 1.51 | 0.42 | 1.39 | 0.04 | 0.07 | 0.15 | 0 | 0.25 | 0.60 | 0.13 | 1.83 | 0.36 | 0 |
| 2.65 | 2.54 | 0.09 | 1.41 | 0.48 | 1.30 | 0.12 | 0.17 | 0.32 | 0 | 0.64 | 1.12 | 0.29 | 1.82 | 0.43 | 0 |
| 2.75 | 3.07 | 0.13 | 1.09 | 0.48 | 1.23 | 0.26 | 0.39 | 0.59 | 0.02 | 0.63 | 1.53 | 0.47 | 1.86 | 0.75 | 0.03 |
| 2.85 | 2.90 | 0.17 | 1.12 | 0.59 | 1.23 | 0.70 | 0.68 | 1.02 | 0.07 | 0.68 | 1.64 | 0.56 | 1.67 | 1.07 | 0.03 |
| 2.95 | 2.22 | 0.25 | 0.93 | 0.60 | 1.24 | 1.35 | 0.99 | 1.48 | 0.22 | 1.62 | 1.46 | 0.75 | 1.39 | 0.92 | 0.11 |
| 3.05 | 1.51 | 0.33 | 0.93 | 0.79 | 1.06 | 2.32 | 1.47 | 2.03 | 0.32 | 0.77 | 1.50 | 0.54 | 1.64 | 1.19 | 0.15 |
| 3.15 | 0.96 | 0.43 | 0.95 | 0.83 | 1.05 | 2.98 | 1.77 | 2.30 | 0.59 | 1.35 | 1.65 | 0.85 | 1.01 | 1.30 | 0.29 |
| 3.25 | 0.74 | 0.53 | 0.88 | 0.92 | 1.01 | 2.97 | 2.02 | 2.62 | 0.83 | 1.24 | 1.47 | 0.86 | 0.73 | 1.24 | 0.31 |
| 3.35 | 0.66 | 0.64 | 0.90 | 0.90 | 0.96 | 2.09 | 2.17 | 2.38 | 1.11 | 0.74 | 1.36 | 0.84 | 1.02 | 1.32 | 0.40 |
| 3.45 | 0.63 | 0.76 | 0.87 | 1.01 | 0.91 | 1.22 | 2.45 | 2.00 | 1.37 | 1.28 | 1.21 | 0.90 | 0.94 | 1.34 | 0.70 |
| 3.55 | 0.62 | 0.85 | 0.82 | 1.06 | 0.93 | 0.58 | 2.20 | 1.51 | 1.69 | 1.14 | 1.00 | 1.09 | 1.08 | 1.27 | 0.66 |
| 3.65 | 0.65 | 0.92 | 0.88 | 1.00 | 0.91 | 0.29 | 2.16 | 1.18 | 2.00 | 1.20 | 1.09 | 0.92 | 0.84 | 1.21 | 0.70 |
| 3.75 | 0.67 | 0.98 | 0.88 | 1.08 | 0.93 | 0.24 | 1.90 | 0.87 | 1.85 | 1.02 | 1.03 | 1.01 | 1.07 | 1.21 | 0.91 |
| 3.85 | 0.70 | 1.02 | 0.93 | 1.06 | 0.94 | 0.27 | 1.66 | 0.78 | 1.98 | 1.32 | 1.03 | 0.99 | 0.74 | 1.28 | 0.99 |
| 3.95 | 0.76 | 1.11 | 1.00 | 1.08 | 0.97 | 0.32 | 1.50 | 0.81 | 1.84 | 1.15 | 0.99 | 1.14 | 1.01 | 1.23 | 0.93 |
| 4.05 | 0.76 | 1.17 | 0.99 | 1.13 | 1.01 | 0.36 | 1.24 | 0.72 | 1.76 | 1.19 | 1.11 | 0.98 | 0.75 | 1.21 | 0.94 |
| 4.15 | 0.78 | 1.27 | 1.01 | 1.13 | 0.99 | 0.41 | 1.13 | 0.81 | 1.70 | 0.93 | 0.92 | 0.99 | 0.68 | 1.00 | 0.92 |
| 4.25 | 0.77 | 1.32 | 1.05 | 1.15 | 1.01 | 0.47 | 1.15 | 0.85 | 1.49 | 1.00 | 0.86 | 1.10 | 0.86 | 0.98 | 1.12 |
| 4.35 | 0.80 | 1.28 | 1.13 | 1.25 | 1.03 | 0.55 | 0.99 | 0.85 | 1.39 | 1.03 | 1.01 | 1.13 | 1.00 | 1.16 | 1.01 |
| 4.45 | 0.83 | 1.19 | 1.21 | 1.25 | 1.04 | 0.63 | 0.98 | 0.97 | 1.30 | 0.85 | 0.95 | 1.08 | 0.85 | 1.19 | 1.06 |
| 4.55 | 0.89 | 1.05 | 1.21 | 1.30 | 1.07 | 0.68 | 0.91 | 0.89 | 1.25 | 0.88 | 0.83 | 0.78 | 1.04 | 1.16 | 1.00 |
| 4.65 | 0.94 | 0.95 | 1.30 | 1.23 | 1.09 | 0.75 | 0.89 | 0.89 | 1.11 | 0.88 | 0.89 | 1.01 | 0.98 | 1.04 | 0.98 |
| 4.75 | 1.01 | 0.85 | 1.29 | 1.13 | 1.18 | 0.85 | 0.87 | 1.03 | 1.06 | 1.02 | 0.98 | 0.91 | 0.88 | 1.00 | 0.97 |
| 4.85 | 1.05 | 0.81 | 1.27 | 1.04 | 1.17 | 0.83 | 0.83 | 1.02 | 1.06 | 0.80 | 0.89 | 0.90 | 0.90 | 1.02 | 0.92 |
| 4.95 | 1.09 | 0.83 | 1.22 | 0.95 | 1.22 | 0.88 | 0.85 | 0.95 | 1.04 | 0.73 | 0.84 | 0.92 | 0.92 | 0.90 | 0.88 |
| 5.05 | 1.10 | 0.83 | 1.16 | 0.92 | 1.25 | 0.91 | 0.89 | 1.00 | 1.08 | 1.06 | 0.92 | 0.83 | 1.14 | 0.94 | 0.82 |
| 5.15 | 1.15 | 0.85 | 1.11 | 0.87 | 1.23 | 1.00 | 0.93 | 1.06 | 0.99 | 0.78 | 0.96 | 0.88 | 1.02 | 0.97 | 0.78 |
| 5.25 | 1.14 | 0.89 | 1.08 | 0.89 | 1.14 | 0.99 | 0.99 | 1.06 | 1.02 | 0.71 | 1.02 | 0.85 | 0.85 | 0.88 | 0.83 |
| 5.35 | 1.09 | 0.88 | 1.01 | 0.88 | 1.14 | 1.03 | 0.94 | 0.99 | 1.03 | 0.88 | 1.05 | 0.81 | 1.07 | 1.00 | 0.95 |
| 5.45 | 1.08 | 0.88 | 0.94 | 0.88 | 1.13 | 1.03 | 0.90 | 0.98 | 1.03 | 0.83 | 0.90 | 0.94 | 1.07 | 0.95 | 0.81 |
| 5.55 | 1.03 | 0.91 | 0.96 | 0.92 | 1.07 | 1.08 | 0.91 | 0.97 | 0.96 | 0.87 | 1.02 | 0.85 | 1.24 | 0.94 | 0.77 |
| 5.65 | 0.99 | 0.92 | 0.94 | 0.94 | 1.02 | 1.10 | 1.02 | 1.01 | 0.96 | 0.84 | 1.12 | 0.90 | 1.01 | 0.84 | 1.00 |
| 5.75 | 0.95 | 0.95 | 0.92 | 0.95 | 1.05 | 1.13 | 1.03 | 1.02 | 0.96 | 0.86 | 0.96 | 0.92 | 1.17 | 0.82 | 0.79 |
| 5.85 | 0.96 | 0.95 | 0.94 | 0.93 | 1.03 | 1.09 | 1.09 | 1.06 | 1.04 | 0.91 | 1.11 | 0.92 | 1.00 | 0.88 | 0.98 |
| 5.95 | 0.94 | 0.96 | 0.93 | 0.96 | 0.99 | 1.09 | 1.10 | 0.99 | 0.99 | 0.96 | 1.07 | 0.99 | 0.96 | 1.02 | 0.80 |

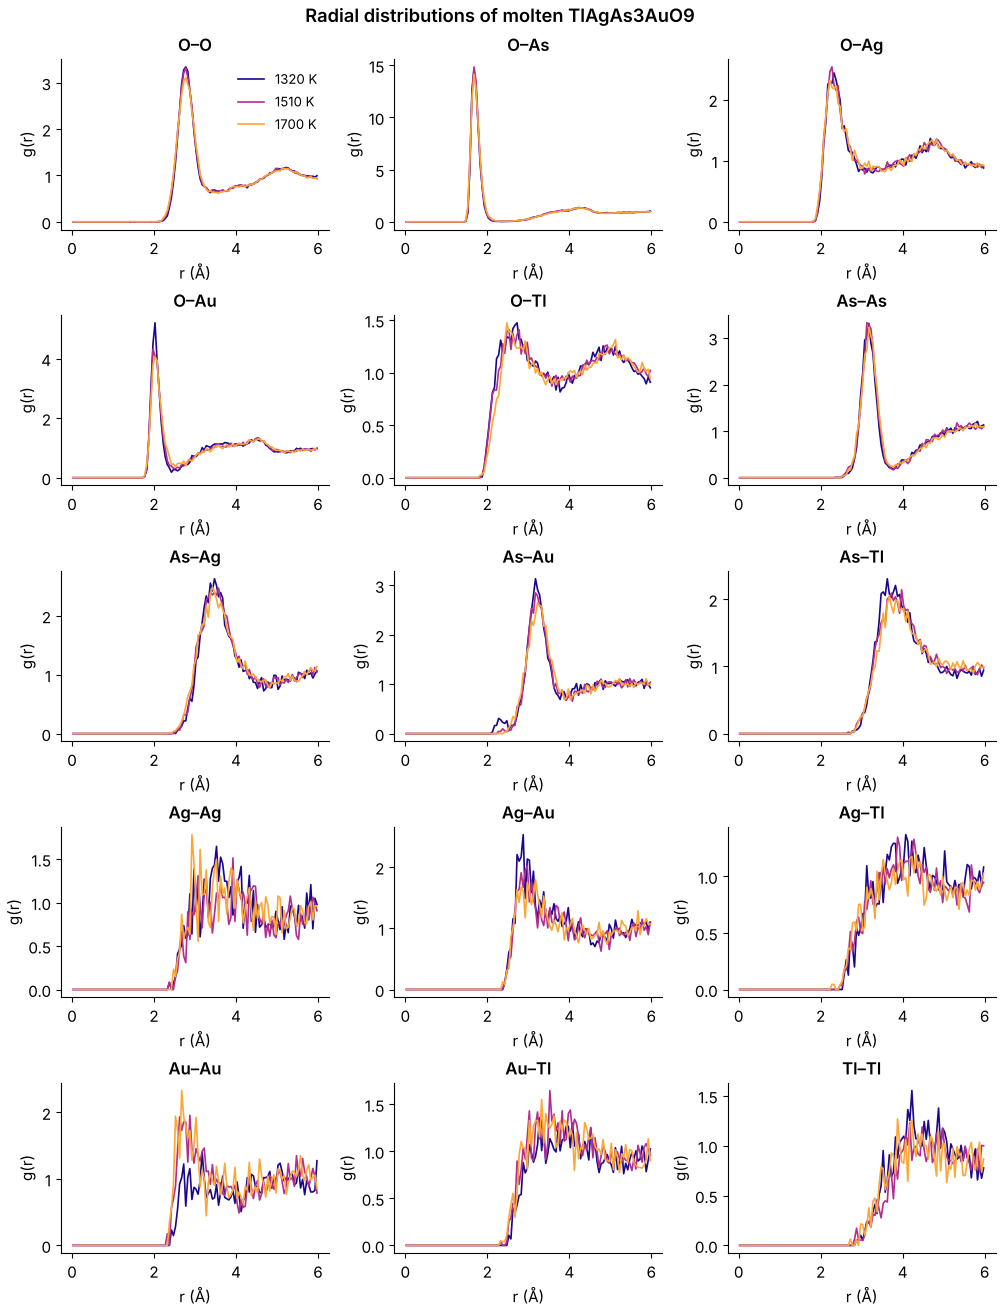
The radial distribution of each pair of elements in molten TlAgAs3AuO9, at 1320, 1510 and 1700 K.

The number of neighbours is the integral of 4πr²ρ g(r) out to the minimum after the first peak, on the finer steps. A peak under 0.8 doesn't count, and a pair is left out unless g(r), smoothed, then falls to under 1 and under 0.6 of the peak within the range gathered.

| T (K) | Pair | Peak (Å) | Height | Minimum (Å) | Of the second round the first | Of the first round the second |
| --- | --- | --- | --- | --- | --- | --- |
| 1320 | O–O | 2.78 | 3.3 | 3.65 | 6.36 | 6.36 |
| 1510 | O–O | 2.78 | 3.3 | 3.55 | 5.84 | 5.84 |
| 1700 | O–O | 2.78 | 3.1 | 3.55 | 5.78 | 5.78 |
| 1320 | O–As | 1.68 | 14.6 | 2.40 | 1.31 | 3.94 |
| 1510 | O–As | 1.68 | 14.8 | 2.55 | 1.33 | 3.98 |
| 1700 | O–As | 1.68 | 14.1 | 2.45 | 1.32 | 3.96 |
| 1320 | O–Ag | 2.33 | 2.4 | 3.25 | 0.51 | 4.55 |
| 1510 | O–Ag | 2.27 | 2.5 | 3.45 | 0.57 | 5.14 |
| 1700 | O–Ag | 2.23 | 2.3 | 3.55 | 0.62 | 5.60 |
| 1320 | O–Au | 2.02 | 5.2 | 2.55 | 0.25 | 2.24 |
| 1510 | O–Au | 1.98 | 4.3 | 2.55 | 0.24 | 2.15 |
| 1700 | O–Au | 2.02 | 4.1 | 2.55 | 0.25 | 2.25 |
| 1320 | As–As | 3.18 | 3.3 | 3.80 | 1.93 | 1.93 |
| 1510 | As–As | 3.12 | 3.3 | 3.80 | 1.95 | 1.95 |
| 1700 | As–As | 3.18 | 3.2 | 3.80 | 1.96 | 1.96 |
| 1320 | As–Ag | 3.48 | 2.6 | 4.75 | 1.73 | 5.20 |
| 1510 | As–Ag | 3.58 | 2.5 | 4.80 | 1.73 | 5.20 |
| 1700 | As–Ag | 3.43 | 2.5 | 4.85 | 1.77 | 5.31 |
| 1320 | As–Au | 3.18 | 3.1 | 3.95 | 0.94 | 2.83 |
| 1510 | As–Au | 3.18 | 2.8 | 4.00 | 0.90 | 2.71 |
| 1700 | As–Au | 3.23 | 2.6 | 4.05 | 0.95 | 2.84 |
| 1320 | As–Tl | 3.62 | 2.3 | 5.25 | 2.29 | 6.86 |
| 1510 | As–Tl | 3.73 | 2.1 | 5.85 | 2.94 | 8.81 |
| 1700 | As–Tl | 3.68 | 2.1 | 5.70 | 2.71 | 8.12 |
| 1320 | Ag–Au | 2.88 | 2.5 | 4.65 | 1.48 | 1.48 |
| 1510 | Ag–Au | 2.98 | 2.0 | 4.80 | 1.46 | 1.46 |
| 1700 | Ag–Au | 3.18 | 1.8 | 4.95 | 1.57 | 1.57 |
| 1510 | Au–Au | 2.62 | 1.9 | 4.15 | 0.86 | 0.86 |
| 1700 | Au–Au | 2.68 | 2.3 | 4.15 | 0.88 | 0.88 |

## Diffusion

The mean squared displacement of O, in Å²:

| Time (ps) | 1320 K | 1510 K | 1700 K |
| --- | --- | --- | --- |
| 0.1 | 0.40 | 0.47 | 0.56 |
| 0.2 | 0.73 | 0.88 | 1.07 |
| 0.3 | 0.99 | 1.21 | 1.50 |
| 0.4 | 1.21 | 1.51 | 1.88 |
| 0.7 | 1.71 | 2.20 | 2.81 |
| 1.2 | 2.22 | 2.94 | 3.87 |
| 1.9 | 2.72 | 3.65 | 4.94 |
| 3.1 | 3.35 | 4.70 | 6.52 |
| 5.0 | 4.22 | 6.11 | 8.67 |
| 7.5 | 5.27 | 7.80 | 10.86 |
| 10.0 | 6.18 | 9.28 | 12.91 |
| 12.5 | 7.21 | 10.44 | 15.16 |
| 15.0 | 8.16 | 11.78 | 17.24 |
| 17.5 | 8.82 | 13.26 | 19.50 |
| 20.0 | 9.21 | 15.44 | 21.48 |

The mean squared displacement of As, in Å²:

| Time (ps) | 1320 K | 1510 K | 1700 K |
| --- | --- | --- | --- |
| 0.1 | 0.16 | 0.18 | 0.21 |
| 0.2 | 0.33 | 0.40 | 0.49 |
| 0.3 | 0.49 | 0.60 | 0.75 |
| 0.4 | 0.62 | 0.78 | 0.99 |
| 0.7 | 0.92 | 1.21 | 1.60 |
| 1.2 | 1.22 | 1.68 | 2.31 |
| 1.9 | 1.51 | 2.16 | 3.01 |
| 3.1 | 1.87 | 2.86 | 4.12 |
| 5.0 | 2.38 | 3.84 | 5.66 |
| 7.5 | 3.07 | 5.07 | 7.40 |
| 10.0 | 3.66 | 6.17 | 9.10 |
| 12.5 | 4.30 | 7.15 | 11.14 |
| 15.0 | 4.98 | 8.22 | 12.82 |
| 17.5 | 5.32 | 9.44 | 14.84 |
| 20.0 | 5.51 | 11.29 | 16.80 |

The mean squared displacement of Ag, in Å²:

| Time (ps) | 1320 K | 1510 K | 1700 K |
| --- | --- | --- | --- |
| 0.1 | 0.26 | 0.29 | 0.34 |
| 0.2 | 0.79 | 0.91 | 1.06 |
| 0.3 | 1.35 | 1.59 | 1.88 |
| 0.4 | 1.88 | 2.22 | 2.68 |
| 0.7 | 3.11 | 3.77 | 4.68 |
| 1.2 | 4.52 | 5.71 | 7.28 |
| 1.9 | 6.37 | 8.11 | 10.70 |
| 3.1 | 9.37 | 11.99 | 16.63 |
| 5.0 | 13.85 | 17.92 | 26.12 |
| 7.5 | 19.74 | 26.00 | 40.22 |
| 10.0 | 25.71 | 34.71 | 55.51 |
| 12.5 | 31.15 | 42.74 | 72.17 |
| 15.0 | 36.68 | 51.14 | 88.43 |
| 17.5 | 43.00 | 60.73 | 105.51 |
| 20.0 | 48.47 | 72.78 | 122.60 |

The mean squared displacement of Au, in Å²:

| Time (ps) | 1320 K | 1510 K | 1700 K |
| --- | --- | --- | --- |
| 0.1 | 0.13 | 0.15 | 0.18 |
| 0.2 | 0.37 | 0.44 | 0.53 |
| 0.3 | 0.60 | 0.73 | 0.91 |
| 0.4 | 0.80 | 1.00 | 1.27 |
| 0.7 | 1.23 | 1.60 | 2.19 |
| 1.2 | 1.69 | 2.24 | 3.36 |
| 1.9 | 2.20 | 2.95 | 4.77 |
| 3.1 | 3.01 | 4.10 | 7.05 |
| 5.0 | 4.19 | 5.79 | 10.55 |
| 7.5 | 6.04 | 7.94 | 15.54 |
| 10.0 | 7.39 | 9.95 | 20.64 |
| 12.5 | 8.80 | 12.24 | 25.75 |
| 15.0 | 10.59 | 14.47 | 31.04 |
| 17.5 | 12.43 | 16.62 | 35.77 |
| 20.0 | 13.94 | 18.82 | 42.06 |

The mean squared displacement of Tl, in Å²:

| Time (ps) | 1320 K | 1510 K | 1700 K |
| --- | --- | --- | --- |
| 0.1 | 0.14 | 0.16 | 0.19 |
| 0.2 | 0.49 | 0.55 | 0.67 |
| 0.3 | 0.89 | 1.03 | 1.27 |
| 0.4 | 1.27 | 1.52 | 1.91 |
| 0.7 | 2.11 | 2.80 | 3.60 |
| 1.2 | 3.04 | 4.47 | 5.73 |
| 1.9 | 4.23 | 6.61 | 8.14 |
| 3.1 | 5.90 | 9.78 | 11.94 |
| 5.0 | 8.25 | 14.39 | 17.18 |
| 7.5 | 11.03 | 20.71 | 23.17 |
| 10.0 | 14.77 | 26.76 | 28.78 |
| 12.5 | 18.07 | 34.51 | 35.64 |
| 15.0 | 21.09 | 40.49 | 43.67 |
| 17.5 | 24.70 | 47.81 | 49.85 |
| 20.0 | 28.48 | 55.09 | 57.92 |

D is a sixth of the slope between a tenth and four tenths of the run, with an error from resampling the atoms. The table has it in 10⁻⁵ cm²/s, which is a tenth of an Å²/ps.

| Element | 1320 K | 1510 K | 1700 K |
| --- | --- | --- | --- |
| O | 0.57 ± 0.04 | 0.99 ± 0.06 | 1.43 ± 0.08 |
| As | 0.36 ± 0.04 | 0.79 ± 0.07 | 1.24 ± 0.15 |
| Ag | 3.84 ± 0.65 | 5.96 ± 0.88 | 10.78 ± 2.02 |
| Au | 1.08 ± 0.19 | 1.45 ± 0.28 | 3.46 ± 0.71 |
| Tl | 2.25 ± 0.58 | 4.52 ± 0.80 | 4.54 ± 1.10 |

## Ionic conductivity

If the ions moved independently with their nominal charges, σ would be Σ N q² D / (V kT), which is 16.02 S/cm when q is in e, D in Å²/ps, V in Å³ and kT in eV. At 1320 K that is 16.02 × (144 × 2² × 0.0572 + 48 × 5² × 0.0363 + 16 × 1² × 0.3842 + 16 × 1² × 0.1077 + 16 × 1² × 0.2246)/(4571 × 0.1137) = 2.71 S/cm. Ions that are bound in a complex move together and carry less. So the second value uses the growth of the squared total dipole, Σ q r, between 1 and 3 ps, in the place of 6 t Σ N q² D. Its error is from five blocks.

| T (K) | Independent (S/cm) | Dipole's growth over 6 t V (e²/Å ps) | Together (S/cm) |
| --- | --- | --- | --- |
| 1320 | 2.71 ± 0.16 | 3.70e-3 ± 5.39e-4 | 0.52 ± 0.08 |
| 1510 | 4.39 ± 0.24 | 7.89e-3 ± 1.50e-3 | 0.97 ± 0.18 |
| 1700 | 5.96 ± 0.43 | 1.01e-2 ± 1.88e-3 | 1.10 ± 0.21 |

## Viscosity

The viscosity is V/kT times the integral of a shear stress's correlation with itself. Five independent shear stresses were followed, each in two halves of the run, and the error is the standard error of those ten. The table has the integral in mPa s against its upper limit.

| Limit (ps) | 1320 K | 1510 K | 1700 K |
| --- | --- | --- | --- |
| 0.2 | 1.36 ± 0.08 | 1.41 ± 0.07 | 1.32 ± 0.06 |
| 0.4 | 1.81 ± 0.16 | 1.84 ± 0.11 | 1.73 ± 0.11 |
| 0.6 | 2.27 ± 0.24 | 2.18 ± 0.16 | 2.14 ± 0.17 |
| 0.8 | 2.72 ± 0.32 | 2.52 ± 0.23 | 2.51 ± 0.22 |
| 1.0 | 3.16 ± 0.40 | 2.83 ± 0.28 | 2.82 ± 0.29 |
| 1.2 | 3.57 ± 0.47 | 3.05 ± 0.35 | 3.12 ± 0.35 |
| 1.4 | 3.94 ± 0.58 | 3.18 ± 0.41 | 3.42 ± 0.39 |
| 1.6 | 4.28 ± 0.64 | 3.34 ± 0.47 | 3.62 ± 0.45 |
| 1.8 | 4.61 ± 0.70 | 3.61 ± 0.52 | 3.88 ± 0.50 |
| 2.0 | 5.00 ± 0.75 | 3.81 ± 0.58 | 4.11 ± 0.55 |
| 2.2 | 5.28 ± 0.84 | 4.02 ± 0.61 | 4.28 ± 0.61 |
| 2.4 | 5.59 ± 0.91 | 4.20 ± 0.64 | 4.39 ± 0.69 |
| 2.6 | 5.80 ± 0.99 | 4.29 ± 0.66 | 4.49 ± 0.75 |
| 2.8 | 6.09 ± 1.05 | 4.42 ± 0.69 | 4.63 ± 0.83 |
| 3.0 | 6.36 ± 1.10 | 4.51 ± 0.71 | 4.79 ± 0.90 |
| 3.2 | 6.62 ± 1.16 | 4.54 ± 0.72 | 4.94 ± 0.95 |
| 3.4 | 6.80 ± 1.22 | 4.61 ± 0.72 | 5.13 ± 1.03 |
| 3.6 | 7.03 ± 1.26 | 4.66 ± 0.75 | 5.32 ± 1.09 |
| 3.8 | 7.32 ± 1.31 | 4.66 ± 0.80 | 5.45 ± 1.15 |
| 4.0 | 7.57 ± 1.35 | 4.59 ± 0.85 | 5.51 ± 1.21 |

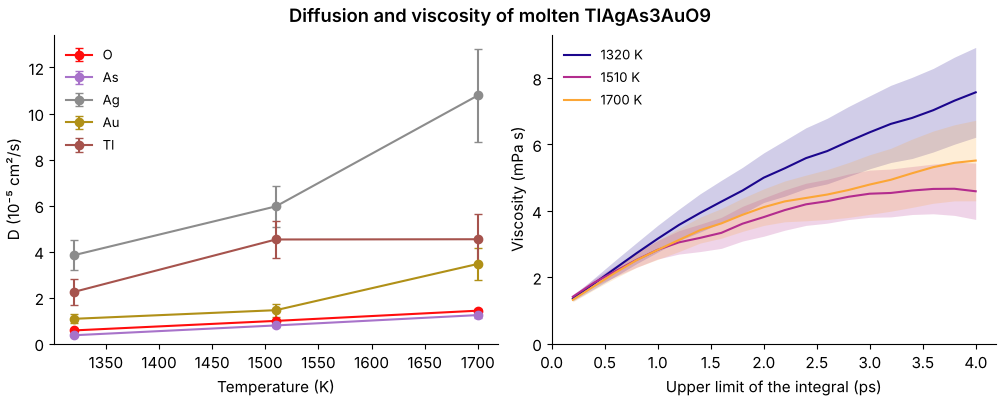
Each element's diffusion coefficient in molten TlAgAs3AuO9 against temperature (left), and the Green–Kubo integral of its shear stress with its standard error (right). Its noise grows with the limit, so a viscosity is read from the first stretch that rises by under 15%, if there is one, and leaves out any later drift.

Noise grows with the limit, so the value taken is the mean over the first stretch, from 0.6, 1, 1.4 or 2 ps to twice that, in which the integral rises by under 15%. Half that stretch's change is added to its error in quadrature. Failing such a stretch the last is used, and gives only a lower limit if the rise is larger than the error. At 1320 K it is over 6.31 ± 1.68 mPa s, from 2 to 4 ps. At 1510 K it is 4.39 ± 0.80 mPa s, from 2 to 4 ps. At 1700 K it is over 4.82 ± 1.13 mPa s, from 2 to 4 ps.
